# Inelastic neutron scattering: Mn2NiHgO6, polymorph S1

The nominal charges in Mn2NiHgO6 are Mn +4, Ni +2, Hg +2 and O -2.

The phonons here are calculated in the learned interatomic potential that was used for the structure search.

A neutron that creates a phonon loses that phonon's energy, so the scattering at each momentum transfer Q maps the spectrum. For one mode of angular frequency ω and eigenvector e, the strength is |Σ b·exp(−Q·U·Q/2)·(Q·e)/√m|²·(n + 1)·ħ/(2ω). Σ runs over the primitive cell's N atoms, b is the natural element's coherent scattering length in pymatgen's table, U the atom's mean square displacement, m its mass and n the mode's occupation. The dynamical matrix is taken at Q with the atoms' positions in its phases, so e already holds the phase factor through which the atoms interfere. S(Q, E) is the sum of the strengths in an energy bin, averaged over the directions of Q, and divided by N and by the bin's width. Modes under 0.1 THz are left out.

## Polymorph S1

The phonons are the learned potential's, from a supercell of 3420 atoms. In each of 40 shells of Q, 0.25 1/Å thick, 100 vectors were drawn at random. The table gives S(Q, E) in thousandths of fm² per meV and atom, averaged over ranges of Q in 1/Å. Empty rows are skipped. Below the optical modes the scattering comes from few of the vectors, and is the least sure. Warming fills the low modes, but its thermal factor also weakens every one-phonon line, so the warm spectrum can lie under the cold one at high energies.

| Energy (meV) | 20 K, Q 0 to 2 | 20 K, Q 2 to 4 | 20 K, Q 4 to 6 | 20 K, Q 6 to 8 | 20 K, Q 8 to 10 | 300 K, Q 2 to 10 |
| --- | --- | --- | --- | --- | --- | --- |
| 0.0 to 2.2 | 0.4 | 0.1 | 7.4 | 36.1 | 22.7 | 142.3 |
| 2.2 to 4.5 | 0.5 | 3.9 | 18.2 | 29.5 | 44.9 | 134.3 |
| 4.5 to 6.7 | 1.2 | 24.2 | 54.1 | 107.5 | 159.8 | 294.1 |
| 6.7 to 8.9 | 2.9 | 41.8 | 101.2 | 189.0 | 306.8 | 437.6 |
| 8.9 to 11.1 | 2.8 | 25.9 | 59.9 | 110.9 | 197.0 | 221.2 |
| 11.1 to 13.4 | 1.0 | 8.9 | 22.4 | 40.9 | 66.8 | 69.6 |
| 13.4 to 15.6 | 1.3 | 10.2 | 24.5 | 54.5 | 73.9 | 75.7 |
| 15.6 to 17.8 | 1.1 | 12.9 | 32.3 | 61.3 | 95.0 | 87.4 |
| 17.8 to 20.0 | 0.9 | 17.5 | 38.2 | 73.0 | 118.6 | 99.9 |
| 20.0 to 22.3 | 1.0 | 13.4 | 33.4 | 61.9 | 103.3 | 78.7 |
| 22.3 to 24.5 | 1.6 | 19.9 | 44.6 | 85.1 | 138.7 | 101.3 |
| 24.5 to 26.7 | 0.9 | 9.8 | 28.6 | 51.8 | 71.5 | 54.3 |
| 26.7 to 28.9 | 1.9 | 16.0 | 41.5 | 71.4 | 118.2 | 78.0 |
| 28.9 to 31.2 | 1.6 | 12.2 | 30.3 | 57.1 | 80.6 | 55.3 |
| 31.2 to 33.4 | 0.8 | 6.8 | 17.0 | 29.6 | 50.4 | 30.2 |
| 33.4 to 35.6 | 1.0 | 10.5 | 27.8 | 47.1 | 74.5 | 44.2 |
| 35.6 to 37.8 | 0.9 | 11.0 | 28.9 | 51.2 | 75.3 | 45.0 |
| 37.8 to 40.1 | 0.6 | 5.6 | 15.7 | 26.4 | 44.7 | 24.6 |
| 40.1 to 42.3 | 0.4 | 5.4 | 14.6 | 27.2 | 39.1 | 22.3 |
| 42.3 to 44.5 | 2.0 | 13.7 | 40.3 | 61.6 | 96.5 | 53.8 |
| 44.5 to 46.7 | 2.2 | 12.4 | 34.0 | 59.8 | 87.5 | 48.6 |
| 46.7 to 49.0 | 3.2 | 16.8 | 44.3 | 76.5 | 118.0 | 63.2 |
| 49.0 to 51.2 | 1.5 | 7.0 | 20.0 | 33.2 | 57.4 | 28.8 |
| 55.6 to 57.9 | 0.1 | 4.4 | 11.9 | 18.0 | 30.2 | 15.8 |
| 57.9 to 60.1 | 0.5 | 4.9 | 14.4 | 29.5 | 35.6 | 20.5 |
| 60.1 to 62.3 | 1.2 | 9.3 | 23.4 | 44.0 | 65.7 | 33.9 |
| 62.3 to 64.5 | 1.7 | 16.7 | 41.3 | 77.9 | 119.3 | 59.8 |
| 64.5 to 66.8 | 0.2 | 1.2 | 4.3 | 7.1 | 8.5 | 4.9 |
| 66.8 to 69.0 | 1.0 | 8.5 | 23.3 | 44.4 | 60.6 | 31.6 |
| 69.0 to 71.2 | 1.2 | 10.5 | 25.7 | 46.0 | 76.5 | 36.4 |
| 71.2 to 73.4 | 0.6 | 4.5 | 12.0 | 20.9 | 33.8 | 16.2 |
| 73.4 to 75.7 | 1.2 | 6.1 | 17.9 | 31.9 | 46.6 | 23.3 |
| 75.7 to 77.9 | 1.5 | 5.5 | 15.7 | 30.7 | 42.5 | 21.3 |
| 77.9 to 80.1 | 2.7 | 8.7 | 21.6 | 42.3 | 65.9 | 31.1 |
| 80.1 to 82.4 | 2.5 | 8.0 | 20.7 | 44.4 | 60.4 | 29.8 |
| 82.4 to 84.6 | 0.7 | 2.7 | 7.1 | 14.0 | 21.5 | 9.9 |
| 84.6 to 86.8 | 0.1 | 0.3 | 0.9 | 2.4 | 2.7 | 1.4 |

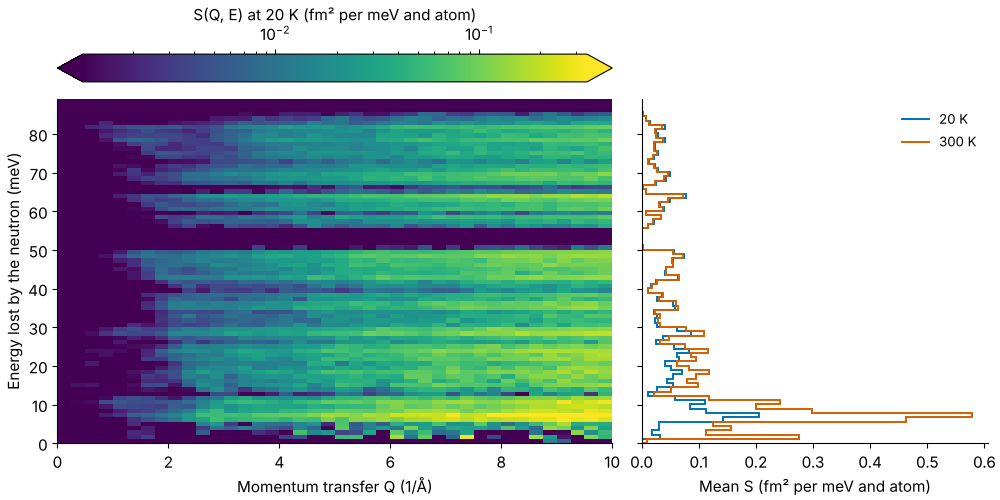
The coherent one-phonon scattering by a powder of S1 at 20 K (left, on a logarithmic scale), and its mean over Q from 2 to 10 1/Å at two temperatures (right). The speckle comes from sampling 100 vectors in each shell of Q.

These are the peaks of the mean spectrum at 20 K. A peak is a bin, 1.11 meV wide, that stands over three combined standard errors above the dip between it and any higher one. The search starts after the first bin that lies wholly above 0.1 THz, and at most the ten highest are listed.

| Energy (meV) | THz | S (fm² per meV and atom) | Standard error of S over ten batches of directions |
| --- | --- | --- | --- |
| 7.2 | 1.75 | 0.2060 | ±0.0051 |
| 10.6 | 2.56 | 0.1114 | ±0.0041 |
| 18.4 | 4.44 | 0.0715 | ±0.0028 |
| 23.9 | 5.79 | 0.0830 | ±0.0027 |
| 28.4 | 6.86 | 0.0865 | ±0.0022 |
| 35.1 | 8.48 | 0.0590 | ±0.0015 |
| 42.8 | 10.36 | 0.0643 | ±0.0012 |
| 48.4 | 11.71 | 0.0735 | ±0.0018 |
| 64.0 | 15.47 | 0.0780 | ±0.0008 |
| 69.6 | 16.82 | 0.0500 | ±0.0012 |

## Limits

As a test, six supercells were drawn from the harmonic phonons' own distribution of displacements, with zero-point motion. This is the rms force that the harmonic constants miss in them, as a share of the whole, at the first of 100, 300 and 600 K where it passes 40%. The test's supercell is smaller than the phonons', and has harmonic constants of its own. A large share need not shift an element's mean frequency much.

| T (K) | All atoms of S1 | O | Mn | Ni | Hg |
| --- | --- | --- | --- | --- | --- |
| 600 | 27% | 26% | 25% | 31% | 40% |

The bars cover the sampling alone. Incoherent scattering, absorption, scattering by several phonons and the modes' widths are left out, as is which Q and E an instrument can reach. For Hg in S1 40% of the rms force isn't harmonic at 600 K, so that element's motion is rough from there. No separate long-range electric term is added to the phonons, so the splitting of longitudinal from transverse optical modes is missing at Γ and rough near it. Neutrons are strongly absorbed by natural Hg, and that absorption is left out. The potential has no spins, and magnetic scattering is left out.
